# The search for the structures of Ca5Mg4H14S2

The nominal charges in Ca5Mg4H14S2 are Ca +2, Mg +2, H -1 and S -2. A search relaxed 29248 starts, in cells of up to 50 atoms, and found 3473 distinct states, numbered from the lowest. These energies come from a learned interatomic potential, not from DFT, and are for static structures at zero pressure. They are in meV per atom above the lowest state. A structure is given by its space group, its conventional cell in Å and degrees, and one atom of each site, with its Wyckoff position and fractional coordinates. Wave vectors and meshes refer to the primitive cell that was calculated, which isn't always the one printed. An atom's neighbours are those within 1.2 times the distance of its nearest, with each distance scaled by the two atoms' covalent radii, and any within the sum of those radii.

## The course of the search

Of the states, 13 lie within 5 meV/atom of the lowest, 75 within 10, 510 within 25, 2112 within 50 and 3031 within 100. After the first search, 3 more lineages each began from starts of their own, and then all were merged. Before the merger the first search ended at +13.3 meV/atom, and the others at 0.0, +23.7 and +23.0. No start reached the lowest state directly: it came from changing or reordering another, so a lower state may well exist. Within 50 meV/atom of it, starts reached 2098 states, 1557 of them only once and 172 twice. By the Chao1 estimate about 7002 more in that range were missed.

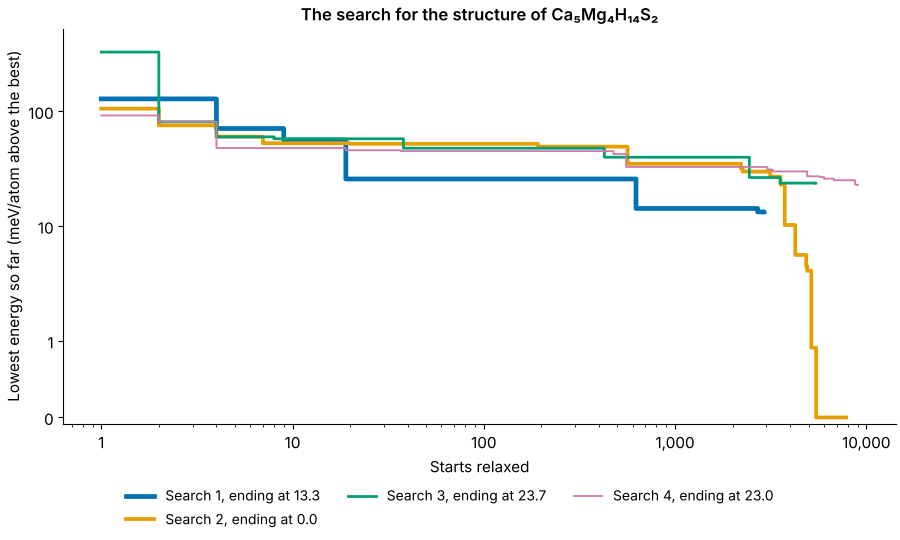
The lowest energy against the number of starts in 4 independent searches, which ended at 13.3, 0.0, 23.7 and 23.0 meV/atom above the lowest state. They were then merged, and 3,960 more starts, not shown, found nothing lower. The energy axis is linear up to 1 meV/atom and logarithmic above.

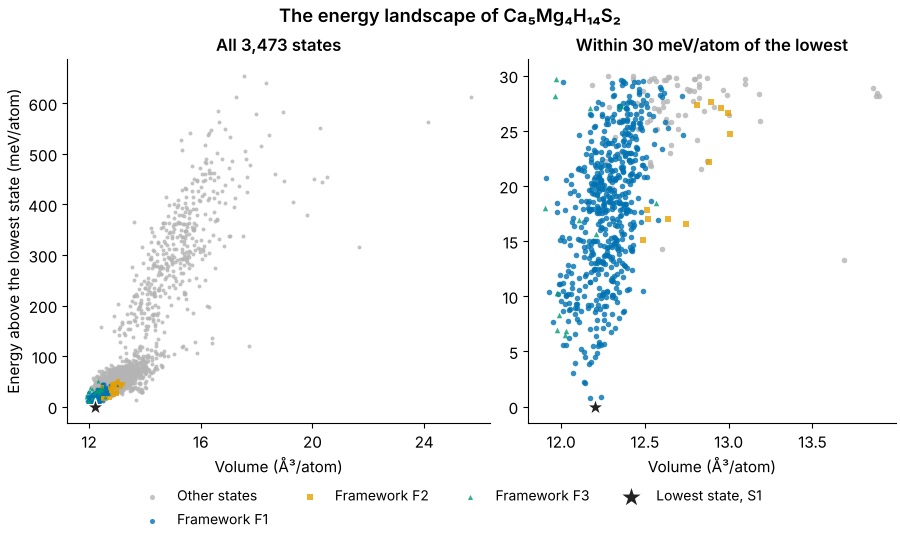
The energy and volume of the 3,473 states that the search relaxed fully, of which 668 lie within 30 meV/atom of the lowest. The lowest, S1, has space group P1 and 12.20 Å³/atom. Only the lower starts were followed to the end, so high states are under-counted. A framework's colour marks any state that loosely matches its geometry, in a cell of any size.

## The low-lying structures

S1, with 50 atoms in the cell that was calculated:
P1; a 7.268, b 9.093, c 9.848, α 75.1, β 79.3, γ 78.4
Ca 0.951 0.061 0.064
Ca 0.088 0.347 0.217
Ca 0.408 0.629 0.665
Ca 0.738 0.714 0.268
Ca 0.052 0.015 0.697
Ca 0.449 0.047 0.076
Ca 0.594 0.347 0.209
Ca 0.910 0.648 0.635
Ca 0.233 0.714 0.268
Ca 0.554 0.019 0.697
Mg 0.885 0.997 0.385
Mg 0.746 0.396 0.532
Mg 0.576 0.683 0.954
Mg 0.688 0.309 0.859
Mg 0.372 0.027 0.411
Mg 0.253 0.394 0.532
Mg 0.069 0.683 0.955
Mg 0.183 0.320 0.871
H 0.664 0.632 0.498
H 0.941 0.762 0.399
H 0.872 0.191 0.244
H 0.615 0.737 0.748
H 0.356 0.901 0.595
H 0.782 0.433 0.330
H 0.489 0.405 0.566
H 0.277 0.177 0.618
H 0.701 0.467 0.707
H 0.096 0.101 0.444
H 0.779 0.189 0.648
H 0.033 0.630 0.167
H 0.173 0.198 0.051
H 0.116 0.963 0.242
H 0.176 0.462 0.707
H 0.234 0.630 0.499
H 0.376 0.183 0.242
H 0.105 0.736 0.749
H 0.855 0.919 0.590
H 0.300 0.428 0.329
H 0.991 0.444 0.517
H 0.593 0.099 0.446
H 0.978 0.204 0.839
H 0.440 0.870 0.296
H 0.464 0.200 0.842
H 0.532 0.627 0.168
H 0.667 0.197 0.044
H 0.744 0.964 0.242
S 0.275 0.887 0.942
S 0.869 0.476 0.978
S 0.772 0.889 0.944
S 0.369 0.479 0.970
Ca has 7 to 10 H/S at 2.19–3.32 Å (uncounted ones from 2.72); Mg has 5 to 7 H/S at 1.79–2.77 Å (uncounted ones from 2.50).
Volume 12.20 Å³/atom. Energy 0.0 meV/atom.
By those neighbours, the Ca polyhedra share corners, edges and faces with one another and form a three-dimensional network; the Mg polyhedra share corners and edges with one another and form chains. All the bonds between cations and anions together form a three-dimensional network.

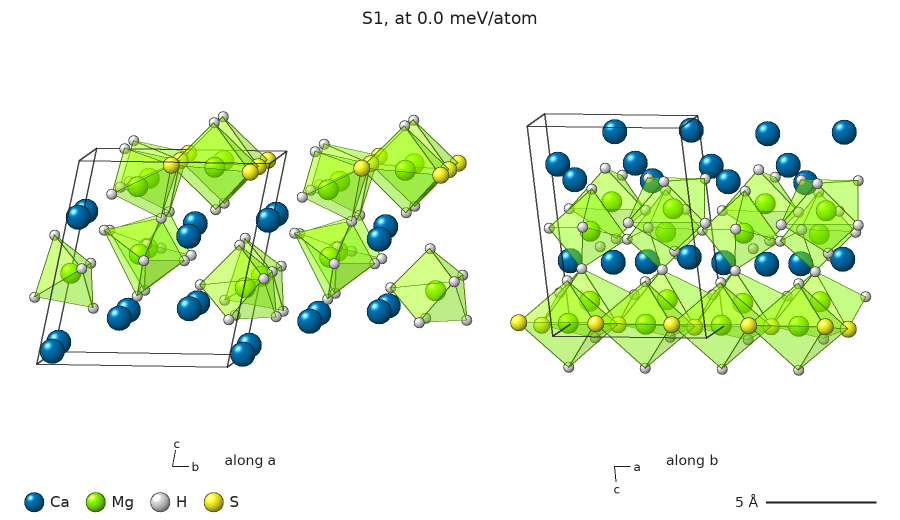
S1, at 0.0 meV/atom, seen along a (left) and along b (right), with its conventional cell outlined. Polyhedra are drawn round Mg, and the bonds of Ca are left out.

S2, with 50 atoms in the cell that was calculated:
P1; a 7.319, b 9.118, c 9.751, α 74.7, β 78.7, γ 78.7
Ca 0.926 0.079 0.080
Ca 0.070 0.360 0.226
Ca 0.386 0.664 0.676
Ca 0.723 0.724 0.274
Ca 0.036 0.038 0.712
Ca 0.425 0.069 0.089
Ca 0.569 0.368 0.231
Ca 0.896 0.662 0.648
Ca 0.213 0.728 0.272
Ca 0.533 0.033 0.720
Mg 0.869 0.027 0.406
Mg 0.772 0.360 0.534
Mg 0.558 0.695 0.969
Mg 0.662 0.331 0.862
Mg 0.465 0.980 0.415
Mg 0.248 0.407 0.538
Mg 0.049 0.695 0.965
Mg 0.171 0.327 0.873
H 0.597 0.764 0.494
H 0.930 0.750 0.405
H 0.842 0.213 0.249
H 0.596 0.758 0.761
H 0.316 0.933 0.597
H 0.792 0.463 0.334
H 0.516 0.388 0.500
H 0.260 0.199 0.651
H 0.200 0.477 0.712
H 0.660 0.487 0.688
H 0.744 0.198 0.702
H 0.015 0.642 0.170
H 0.152 0.214 0.063
H 0.430 0.872 0.279
H 0.978 0.445 0.559
H 0.237 0.643 0.502
H 0.368 0.174 0.283
H 0.088 0.753 0.760
H 0.864 0.927 0.604
H 0.260 0.450 0.333
H 0.974 0.192 0.468
H 0.605 0.097 0.480
H 0.970 0.215 0.853
H 0.713 0.977 0.273
H 0.439 0.214 0.858
H 0.517 0.631 0.182
H 0.646 0.215 0.052
H 0.089 0.984 0.269
S 0.254 0.900 0.960
S 0.851 0.491 0.971
S 0.752 0.900 0.965
S 0.353 0.493 0.982
Ca has 7 to 9 H/S at 2.19–3.11 Å (uncounted ones from 2.77); Mg has 6 H/S at 1.80–2.71 Å (uncounted ones from 2.29).
Volume 12.17 Å³/atom. Energy +0.8 meV/atom.
By those neighbours, the Ca polyhedra share corners, edges and faces with one another and form a three-dimensional network; the Mg polyhedra share corners and edges with one another and form chains. All the bonds between cations and anions together form a three-dimensional network.

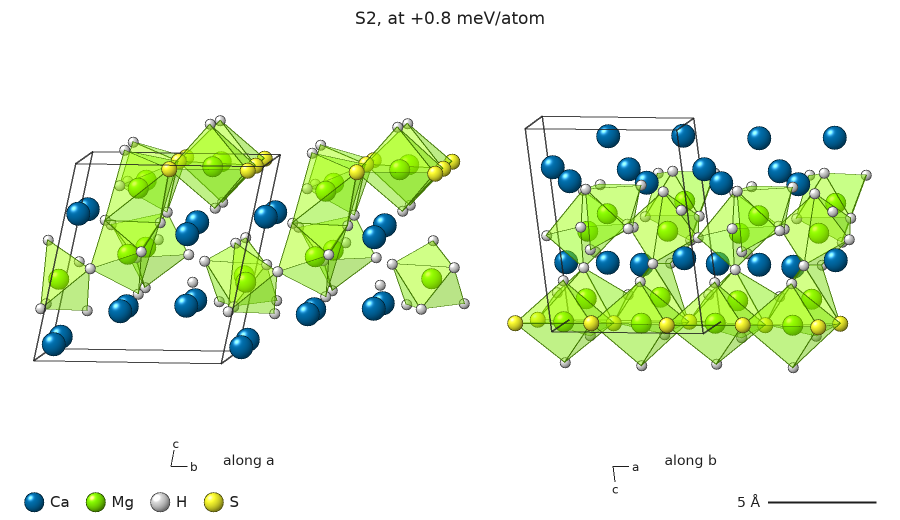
S2, at +0.8 meV/atom, seen along a (left) and along b (right), with its conventional cell outlined. Polyhedra are drawn round Mg, and the bonds of Ca are left out.

S3, with 50 atoms in the cell that was calculated:
P1; a 7.264, b 9.141, c 9.812, α 75.6, β 79.3, γ 78.5
Ca 0.943 0.075 0.069
Ca 0.081 0.364 0.213
Ca 0.397 0.651 0.674
Ca 0.731 0.729 0.275
Ca 0.042 0.027 0.701
Ca 0.443 0.060 0.085
Ca 0.582 0.366 0.229
Ca 0.903 0.657 0.644
Ca 0.224 0.728 0.272
Ca 0.550 0.027 0.702
Mg 0.877 0.007 0.394
Mg 0.742 0.404 0.532
Mg 0.568 0.696 0.961
Mg 0.673 0.328 0.871
Mg 0.361 0.038 0.423
Mg 0.248 0.405 0.529
Mg 0.059 0.699 0.960
Mg 0.182 0.330 0.874
H 0.652 0.638 0.505
H 0.934 0.772 0.408
H 0.861 0.205 0.254
H 0.609 0.745 0.755
H 0.343 0.910 0.606
H 0.802 0.457 0.327
H 0.511 0.388 0.488
H 0.275 0.185 0.609
H 0.665 0.470 0.709
H 0.086 0.099 0.454
H 0.773 0.197 0.643
H 0.022 0.652 0.166
H 0.167 0.210 0.055
H 0.106 0.975 0.246
H 0.207 0.464 0.707
H 0.234 0.637 0.503
H 0.367 0.197 0.256
H 0.097 0.744 0.756
H 0.851 0.923 0.601
H 0.265 0.453 0.325
H 0.981 0.447 0.546
H 0.595 0.081 0.459
H 0.972 0.217 0.841
H 0.431 0.883 0.303
H 0.459 0.212 0.848
H 0.526 0.640 0.177
H 0.657 0.212 0.054
H 0.742 0.974 0.244
S 0.269 0.900 0.946
S 0.862 0.489 0.975
S 0.764 0.902 0.948
S 0.360 0.493 0.980
Ca has 7 to 10 H/S at 2.18–3.21 Å (uncounted ones from 2.78); Mg has 5 to 7 H/S at 1.79–2.68 Å (uncounted ones from 2.21).
Volume 12.24 Å³/atom. Energy +0.9 meV/atom.
By those neighbours, the Ca polyhedra share corners, edges and faces with one another and form a three-dimensional network; the Mg polyhedra share corners and edges with one another and form chains. All the bonds between cations and anions together form a three-dimensional network.

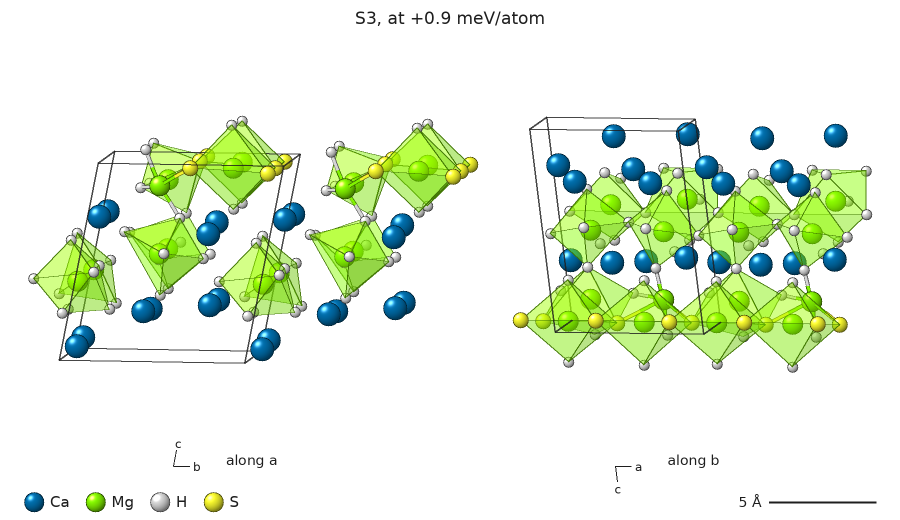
S3, at +0.9 meV/atom, seen along a (left) and along b (right), with its conventional cell outlined. Polyhedra are drawn round Mg where four to nine neighbours enclose it, and the bonds of Ca are left out.

S4, with 50 atoms in the cell that was calculated:
P1; a 7.258, b 9.195, c 9.769, α 73.3, β 80.1, γ 78.3
Ca 0.945 0.069 0.074
Ca 0.078 0.362 0.208
Ca 0.392 0.667 0.655
Ca 0.737 0.709 0.275
Ca 0.031 0.057 0.698
Ca 0.428 0.065 0.077
Ca 0.576 0.361 0.213
Ca 0.881 0.675 0.648
Ca 0.232 0.720 0.270
Ca 0.529 0.035 0.712
Mg 0.848 0.049 0.406
Mg 0.711 0.370 0.532
Mg 0.559 0.696 0.960
Mg 0.671 0.322 0.856
Mg 0.291 0.983 0.399
Mg 0.197 0.407 0.523
Mg 0.055 0.701 0.954
Mg 0.173 0.333 0.855
H 0.653 0.715 0.501
H 0.017 0.604 0.439
H 0.861 0.206 0.234
H 0.590 0.759 0.756
H 0.353 0.948 0.587
H 0.780 0.448 0.327
H 0.199 0.787 0.480
H 0.270 0.214 0.656
H 0.675 0.479 0.686
H 0.060 0.107 0.451
H 0.727 0.196 0.696
H 0.029 0.639 0.164
H 0.157 0.218 0.045
H 0.158 0.987 0.238
H 0.155 0.495 0.686
H 0.448 0.492 0.501
H 0.370 0.171 0.266
H 0.088 0.766 0.748
H 0.817 0.939 0.599
H 0.276 0.433 0.322
H 0.974 0.323 0.548
H 0.629 0.199 0.457
H 0.959 0.221 0.844
H 0.465 0.868 0.276
H 0.442 0.216 0.851
H 0.522 0.628 0.173
H 0.655 0.207 0.051
H 0.840 0.917 0.291
S 0.258 0.900 0.950
S 0.855 0.494 0.965
S 0.755 0.899 0.962
S 0.356 0.493 0.963
Ca has 7 to 10 H/S at 2.19–3.17 Å (uncounted ones from 2.66); Mg has 5 to 7 H/S at 1.85–2.77 Å (uncounted ones from 2.44).
Volume 12.14 Å³/atom. Energy +2.1 meV/atom.
By those neighbours, the Ca polyhedra share corners, edges and faces with one another and form a three-dimensional network; the Mg polyhedra share corners and edges with one another and form chains. All the bonds between cations and anions together form a three-dimensional network.

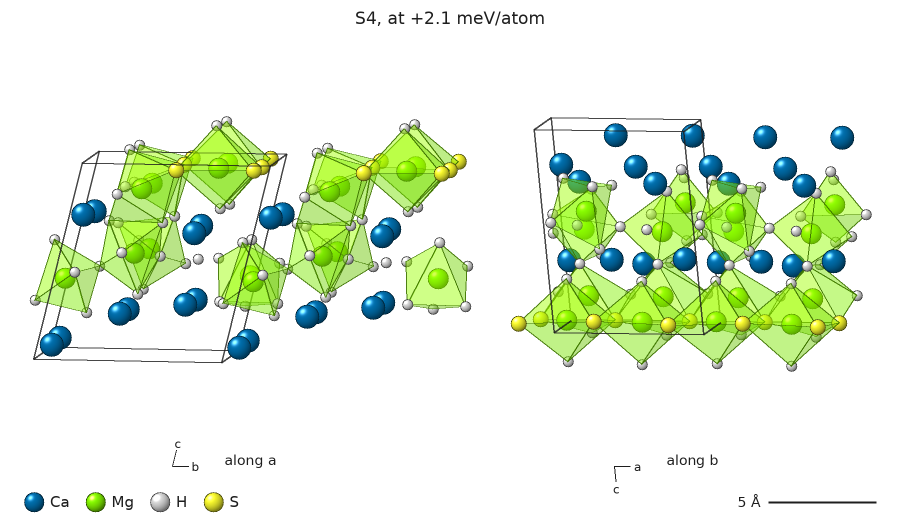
S4, at +2.1 meV/atom, seen along a (left) and along b (right), with its conventional cell outlined. Polyhedra are drawn round Mg, and the bonds of Ca are left out.

S5, with 50 atoms in the cell that was calculated:
P1; a 7.308, b 9.074, c 9.857, α 73.4, β 78.0, γ 79.0
Ca 0.955 0.018 0.083
Ca 0.105 0.312 0.222
Ca 0.425 0.620 0.665
Ca 0.737 0.673 0.281
Ca 0.070 0.011 0.702
Ca 0.471 0.017 0.087
Ca 0.609 0.311 0.218
Ca 0.932 0.611 0.659
Ca 0.239 0.660 0.272
Ca 0.569 0.986 0.719
Mg 0.892 0.004 0.414
Mg 0.811 0.360 0.530
Mg 0.589 0.647 0.967
Mg 0.711 0.281 0.857
Mg 0.485 0.946 0.409
Mg 0.285 0.368 0.548
Mg 0.085 0.651 0.962
Mg 0.211 0.276 0.877
H 0.704 0.453 0.698
H 0.019 0.862 0.302
H 0.812 0.388 0.328
H 0.624 0.714 0.761
H 0.633 0.750 0.487
H 0.318 0.159 0.657
H 0.244 0.433 0.719
H 0.027 0.343 0.615
H 0.536 0.440 0.511
H 0.039 0.137 0.456
H 0.772 0.168 0.679
H 0.033 0.592 0.171
H 0.186 0.154 0.070
H 0.888 0.156 0.240
H 0.129 0.711 0.758
H 0.220 0.609 0.508
H 0.388 0.132 0.273
H 0.352 0.900 0.598
H 0.882 0.887 0.606
H 0.299 0.392 0.346
H 0.916 0.562 0.443
H 0.627 0.081 0.463
H 0.004 0.163 0.858
H 0.421 0.824 0.292
H 0.482 0.166 0.860
H 0.548 0.581 0.181
H 0.686 0.168 0.046
H 0.695 0.945 0.247
S 0.287 0.851 0.967
S 0.888 0.444 0.968
S 0.788 0.853 0.957
S 0.384 0.444 0.986
Ca has 7 to 9 H/S at 2.17–3.19 Å (uncounted ones from 2.71); Mg has 5 to 7 H/S at 1.80–2.82 Å (uncounted ones from 2.54).
Volume 12.13 Å³/atom. Energy +2.3 meV/atom.
By those neighbours, the Ca polyhedra share corners, edges and faces with one another and form a three-dimensional network; the Mg polyhedra share corners and edges with one another and form isolated groups and chains. All the bonds between cations and anions together form a three-dimensional network.

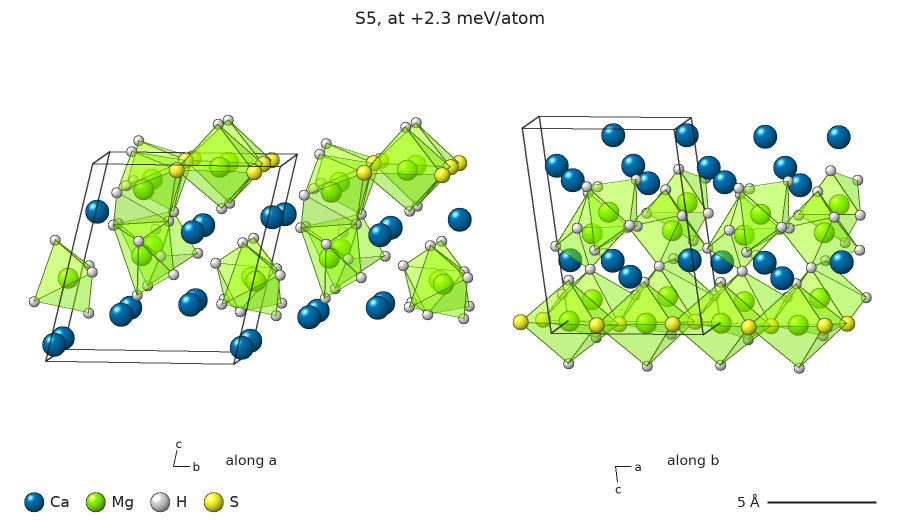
S5, at +2.3 meV/atom, seen along a (left) and along b (right), with its conventional cell outlined. Polyhedra are drawn round Mg, and the bonds of Ca are left out.

S6, with 50 atoms in the cell that was calculated:
P1; a 7.259, b 9.177, c 9.715, α 73.7, β 79.9, γ 78.5
Ca 0.940 0.071 0.080
Ca 0.077 0.362 0.230
Ca 0.403 0.662 0.666
Ca 0.742 0.733 0.274
Ca 0.039 0.051 0.699
Ca 0.451 0.076 0.082
Ca 0.587 0.358 0.220
Ca 0.893 0.678 0.655
Ca 0.238 0.704 0.279
Ca 0.533 0.037 0.720
Mg 0.835 0.035 0.405
Mg 0.722 0.367 0.530
Mg 0.564 0.697 0.969
Mg 0.693 0.332 0.854
Mg 0.319 0.975 0.415
Mg 0.207 0.400 0.533
Mg 0.066 0.700 0.963
Mg 0.176 0.334 0.872
H 0.651 0.746 0.500
H 0.020 0.591 0.454
H 0.874 0.205 0.244
H 0.598 0.757 0.765
H 0.360 0.942 0.604
H 0.774 0.463 0.330
H 0.457 0.482 0.522
H 0.274 0.204 0.653
H 0.159 0.488 0.697
H 0.704 0.486 0.680
H 0.736 0.202 0.703
H 0.030 0.635 0.172
H 0.162 0.209 0.066
H 0.417 0.878 0.266
H 0.995 0.307 0.516
H 0.224 0.772 0.490
H 0.353 0.175 0.275
H 0.099 0.766 0.756
H 0.816 0.939 0.605
H 0.291 0.437 0.330
H 0.070 0.069 0.451
H 0.635 0.201 0.465
H 0.976 0.221 0.847
H 0.672 0.010 0.268
H 0.440 0.220 0.854
H 0.533 0.630 0.179
H 0.668 0.219 0.043
H 0.985 0.889 0.292
S 0.264 0.901 0.964
S 0.864 0.496 0.971
S 0.765 0.901 0.964
S 0.365 0.492 0.971
Ca has 7 to 10 H/S at 2.17–3.13 Å (uncounted ones from 2.47); Mg has 5 or 6 H/S at 1.84–2.78 Å (uncounted ones from 2.27).
Volume 12.07 Å³/atom. Energy +3.0 meV/atom.
By those neighbours, the Ca polyhedra share corners, edges and faces with one another and form a three-dimensional network; the Mg polyhedra share corners and edges with one another and form chains. All the bonds between cations and anions together form a three-dimensional network.

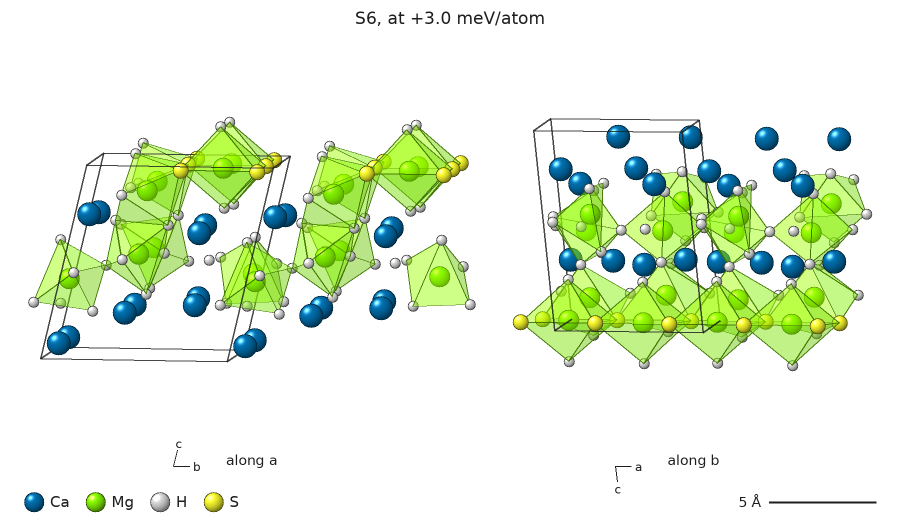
S6, at +3.0 meV/atom, seen along a (left) and along b (right), with its conventional cell outlined. Polyhedra are drawn round Mg, and the bonds of Ca are left out.

S7, with 50 atoms in the cell that was calculated:
P1; a 7.315, b 9.110, c 9.766, α 74.4, β 79.9, γ 78.1
Ca 0.940 0.088 0.074
Ca 0.076 0.382 0.209
Ca 0.392 0.671 0.660
Ca 0.733 0.740 0.266
Ca 0.033 0.049 0.708
Ca 0.439 0.084 0.074
Ca 0.579 0.373 0.218
Ca 0.886 0.675 0.635
Ca 0.229 0.736 0.261
Ca 0.537 0.052 0.700
Mg 0.847 0.061 0.397
Mg 0.719 0.416 0.531
Mg 0.562 0.709 0.957
Mg 0.677 0.336 0.856
Mg 0.280 0.996 0.401
Mg 0.232 0.401 0.534
Mg 0.055 0.712 0.953
Mg 0.171 0.349 0.862
H 0.649 0.674 0.499
H 0.959 0.727 0.395
H 0.867 0.230 0.233
H 0.595 0.771 0.751
H 0.350 0.954 0.587
H 0.780 0.465 0.328
H 0.225 0.778 0.479
H 0.256 0.210 0.656
H 0.664 0.497 0.703
H 0.052 0.137 0.461
H 0.750 0.219 0.674
H 0.023 0.655 0.159
H 0.160 0.227 0.049
H 0.101 0.988 0.270
H 0.170 0.504 0.692
H 0.456 0.473 0.530
H 0.350 0.189 0.266
H 0.089 0.774 0.748
H 0.825 0.945 0.589
H 0.270 0.460 0.331
H 0.968 0.441 0.546
H 0.615 0.201 0.452
H 0.962 0.230 0.845
H 0.440 0.888 0.266
H 0.448 0.231 0.844
H 0.526 0.642 0.170
H 0.657 0.226 0.048
H 0.739 0.990 0.266
S 0.260 0.914 0.953
S 0.857 0.506 0.965
S 0.758 0.918 0.951
S 0.355 0.505 0.971
Ca has 7 to 9 H/S at 2.17–3.16 Å (uncounted ones from 2.85); Mg has 5 or 6 H/S at 1.80–2.77 Å (uncounted ones from 2.25).
Volume 12.17 Å³/atom. Energy +3.9 meV/atom.
By those neighbours, the Ca polyhedra share corners, edges and faces with one another and form a three-dimensional network; the Mg polyhedra share corners and edges with one another and form isolated groups and chains. All the bonds between cations and anions together form a three-dimensional network.

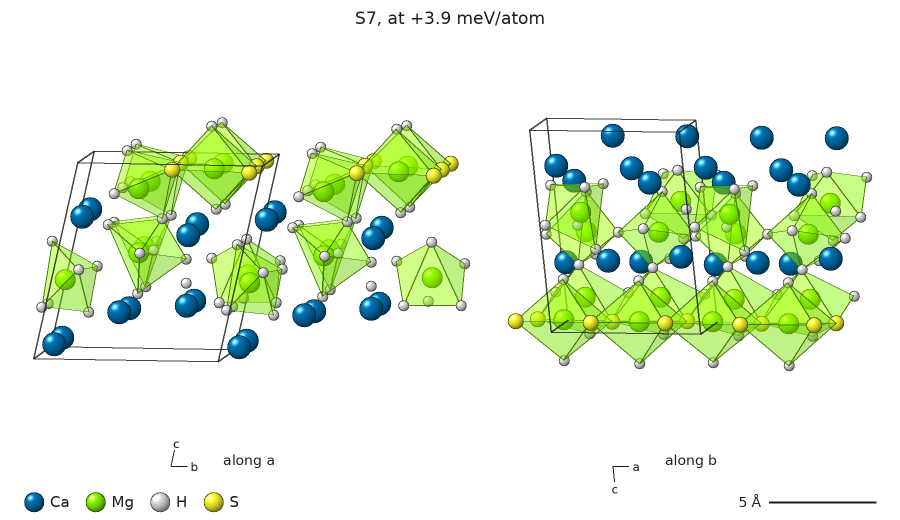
S7, at +3.9 meV/atom, seen along a (left) and along b (right), with its conventional cell outlined. Polyhedra are drawn round Mg, and the bonds of Ca are left out.

S8, with 50 atoms in the cell that was calculated:
P1; a 7.263, b 9.187, c 9.750, α 72.9, β 79.9, γ 78.2
Ca 0.893 0.081 0.072
Ca 0.038 0.373 0.219
Ca 0.342 0.689 0.651
Ca 0.690 0.737 0.271
Ca 0.996 0.055 0.706
Ca 0.407 0.085 0.069
Ca 0.542 0.370 0.209
Ca 0.852 0.687 0.653
Ca 0.198 0.718 0.277
Ca 0.497 0.074 0.697
Mg 0.783 0.009 0.398
Mg 0.663 0.424 0.519
Mg 0.518 0.713 0.955
Mg 0.639 0.347 0.850
Mg 0.393 0.018 0.396
Mg 0.176 0.377 0.529
Mg 0.020 0.710 0.961
Mg 0.134 0.339 0.854
H 0.894 0.550 0.474
H 0.116 0.750 0.499
H 0.849 0.188 0.258
H 0.550 0.782 0.748
H 0.285 0.963 0.588
H 0.735 0.443 0.321
H 0.480 0.618 0.444
H 0.197 0.208 0.700
H 0.624 0.513 0.684
H 0.316 0.200 0.251
H 0.726 0.232 0.663
H 0.982 0.642 0.172
H 0.119 0.221 0.049
H 0.625 0.017 0.238
H 0.128 0.494 0.676
H 0.437 0.339 0.552
H 0.358 0.899 0.279
H 0.053 0.776 0.755
H 0.820 0.963 0.590
H 0.246 0.460 0.326
H 0.045 0.244 0.472
H 0.547 0.133 0.446
H 0.909 0.232 0.848
H 0.627 0.835 0.474
H 0.422 0.237 0.842
H 0.491 0.645 0.165
H 0.620 0.232 0.041
H 0.929 0.885 0.277
S 0.218 0.912 0.961
S 0.819 0.507 0.961
S 0.720 0.915 0.950
S 0.317 0.506 0.963
Ca has 7 to 10 H/S at 2.19–3.18 Å (uncounted ones from 2.66); Mg has 5 to 7 H/S at 1.85–2.75 Å (uncounted ones from 2.30).
Volume 12.08 Å³/atom. Energy +4.0 meV/atom.
By those neighbours, the Ca polyhedra share corners, edges and faces with one another and form a three-dimensional network; the Mg polyhedra share corners, edges and faces with one another and form isolated groups and chains. All the bonds between cations and anions together form a three-dimensional network.

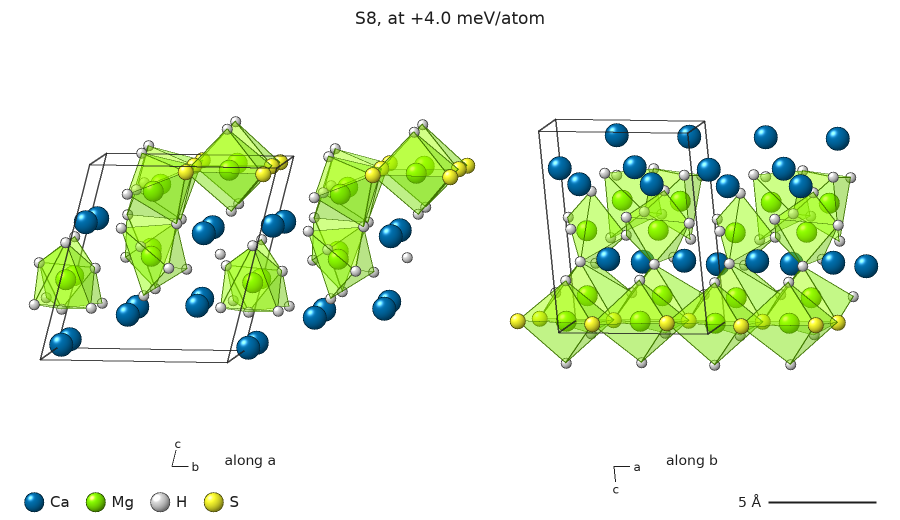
S8, at +4.0 meV/atom, seen along a (left) and along b (right), with its conventional cell outlined. Polyhedra are drawn round Mg, and the bonds of Ca are left out.

S9, with 50 atoms in the cell that was calculated:
P1; a 7.236, b 9.092, c 9.877, α 74.9, β 79.5, γ 78.5
Ca 0.857 0.015 0.377
Ca 0.064 0.363 0.197
Ca 0.382 0.645 0.655
Ca 0.731 0.727 0.253
Ca 0.024 0.033 0.696
Ca 0.423 0.062 0.071
Ca 0.567 0.366 0.196
Ca 0.881 0.658 0.638
Ca 0.192 0.727 0.254
Ca 0.523 0.040 0.696
Mg 0.925 0.081 0.038
Mg 0.719 0.410 0.524
Mg 0.546 0.703 0.945
Mg 0.661 0.327 0.857
Mg 0.345 0.050 0.392
Mg 0.226 0.412 0.523
Mg 0.043 0.699 0.944
Mg 0.164 0.320 0.851
H 0.631 0.644 0.483
H 0.914 0.764 0.402
H 0.853 0.208 0.202
H 0.580 0.756 0.741
H 0.329 0.929 0.580
H 0.761 0.441 0.320
H 0.460 0.413 0.569
H 0.232 0.207 0.654
H 0.672 0.482 0.700
H 0.072 0.151 0.437
H 0.754 0.205 0.643
H 0.010 0.631 0.154
H 0.137 0.202 0.037
H 0.221 0.957 0.279
H 0.149 0.483 0.701
H 0.217 0.646 0.484
H 0.348 0.211 0.224
H 0.083 0.754 0.741
H 0.822 0.929 0.604
H 0.271 0.447 0.319
H 0.962 0.462 0.515
H 0.546 0.151 0.439
H 0.940 0.209 0.845
H 0.574 0.957 0.281
H 0.445 0.213 0.843
H 0.501 0.659 0.162
H 0.655 0.202 0.041
H 0.931 0.915 0.190
S 0.243 0.906 0.937
S 0.839 0.496 0.963
S 0.747 0.906 0.939
S 0.344 0.493 0.961
Ca has 6 to 10 H/S at 2.12–3.15 Å (uncounted ones from 2.61); Mg has 6 or 7 H/S at 1.81–2.79 Å (uncounted ones from 2.35).
Volume 12.18 Å³/atom. Energy +4.1 meV/atom.
By those neighbours, the Ca polyhedra share corners, edges and faces with one another and form a three-dimensional network; the Mg polyhedra share corners and edges with one another and form isolated groups and sheets. All the bonds between cations and anions together form a three-dimensional network.

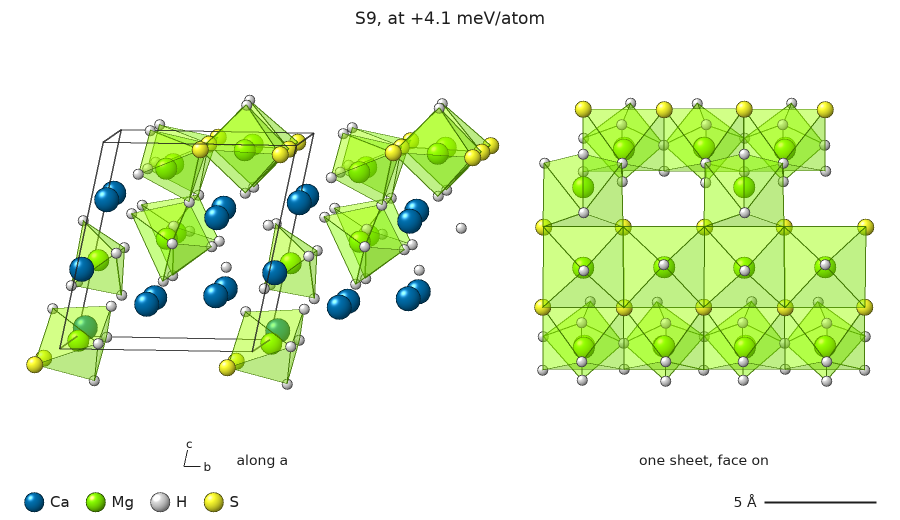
S9, at +4.1 meV/atom, seen along a (left) and as one sheet, face on (right), with its conventional cell outlined. Polyhedra are drawn round Mg, and the bonds of Ca are left out.

S10, with 50 atoms in the cell that was calculated:
P1; a 7.305, b 9.123, c 9.804, α 74.4, β 78.6, γ 78.8
Ca 0.092 0.353 0.214
Ca 0.411 0.669 0.654
Ca 0.746 0.723 0.253
Ca 0.053 0.038 0.698
Ca 0.455 0.069 0.063
Ca 0.598 0.366 0.205
Ca 0.919 0.669 0.648
Ca 0.227 0.737 0.274
Ca 0.567 0.032 0.685
Ca 0.201 0.328 0.831
Mg 0.881 0.992 0.380
Mg 0.948 0.075 0.042
Mg 0.670 0.405 0.522
Mg 0.572 0.699 0.953
Mg 0.700 0.330 0.849
Mg 0.357 0.025 0.397
Mg 0.268 0.356 0.513
Mg 0.076 0.696 0.957
H 0.570 0.621 0.451
H 0.909 0.750 0.415
H 0.862 0.198 0.266
H 0.615 0.764 0.739
H 0.330 0.931 0.594
H 0.531 0.291 0.447
H 0.404 0.428 0.637
H 0.285 0.181 0.676
H 0.699 0.494 0.680
H 0.155 0.199 0.457
H 0.776 0.213 0.636
H 0.041 0.639 0.161
H 0.146 0.191 0.058
H 0.150 0.979 0.326
H 0.056 0.429 0.634
H 0.207 0.693 0.510
H 0.388 0.197 0.236
H 0.116 0.744 0.756
H 0.882 0.941 0.584
H 0.268 0.469 0.321
H 0.814 0.454 0.330
H 0.473 0.887 0.264
H 0.956 0.199 0.848
H 0.615 0.003 0.437
H 0.508 0.204 0.842
H 0.531 0.637 0.164
H 0.693 0.201 0.050
H 0.907 0.927 0.205
S 0.271 0.903 0.950
S 0.871 0.495 0.959
S 0.777 0.900 0.939
S 0.379 0.489 0.962
Ca has 7 to 9 H/S at 2.19–3.15 Å (uncounted ones from 2.71); Mg has 6 H/S at 1.82–2.71 Å (uncounted ones from 2.51).
Volume 12.20 Å³/atom. Energy +4.5 meV/atom.
By those neighbours, the Ca polyhedra share corners, edges and faces with one another and form a three-dimensional network; the Mg polyhedra share corners and edges with one another and form a three-dimensional network. All the bonds between cations and anions together form a three-dimensional network.

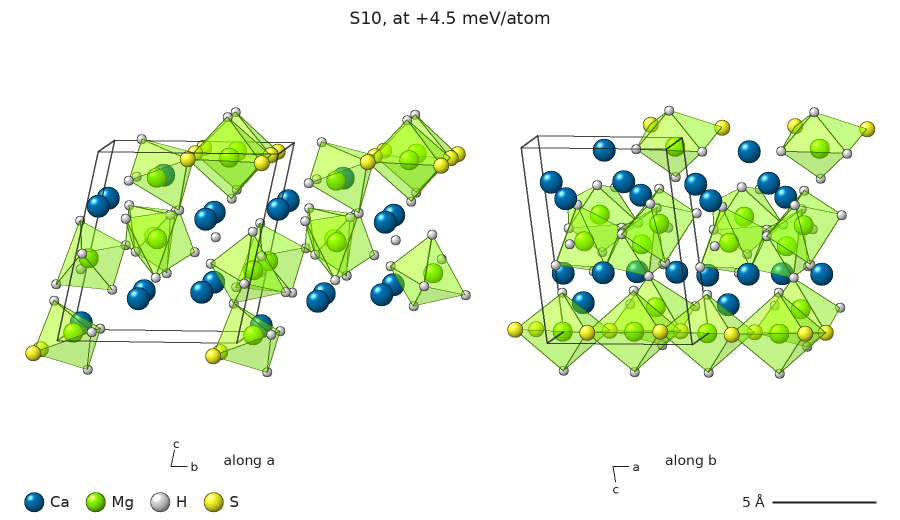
S10, at +4.5 meV/atom, seen along a (left) and along b (right), with its conventional cell outlined. Polyhedra are drawn round Mg, and the bonds of Ca are left out.

S11, with 50 atoms in the cell that was calculated:
P1; a 7.310, b 9.107, c 9.800, α 73.6, β 80.2, γ 77.7
Ca 0.955 0.045 0.089
Ca 0.094 0.325 0.248
Ca 0.408 0.629 0.675
Ca 0.756 0.715 0.287
Ca 0.062 0.015 0.715
Ca 0.469 0.048 0.090
Ca 0.607 0.331 0.223
Ca 0.907 0.649 0.673
Ca 0.270 0.685 0.278
Ca 0.555 0.021 0.721
Mg 0.876 0.004 0.425
Mg 0.730 0.393 0.541
Mg 0.583 0.673 0.975
Mg 0.707 0.302 0.862
Mg 0.479 0.981 0.416
Mg 0.241 0.390 0.556
Mg 0.081 0.670 0.978
Mg 0.188 0.308 0.892
H 0.591 0.600 0.471
H 0.010 0.865 0.302
H 0.683 0.194 0.048
H 0.609 0.738 0.769
H 0.362 0.909 0.602
H 0.793 0.400 0.347
H 0.477 0.378 0.611
H 0.267 0.178 0.652
H 0.699 0.477 0.712
H 0.058 0.117 0.463
H 0.617 0.117 0.469
H 0.044 0.607 0.194
H 0.179 0.179 0.081
H 0.885 0.170 0.254
H 0.165 0.459 0.726
H 0.203 0.638 0.516
H 0.386 0.163 0.274
H 0.992 0.192 0.862
H 0.118 0.734 0.770
H 0.312 0.417 0.354
H 0.973 0.470 0.518
H 0.719 0.820 0.482
H 0.778 0.195 0.688
H 0.429 0.859 0.300
H 0.459 0.192 0.863
H 0.560 0.610 0.184
H 0.866 0.917 0.628
H 0.691 0.985 0.249
S 0.281 0.874 0.976
S 0.879 0.468 0.988
S 0.783 0.877 0.967
S 0.378 0.467 0.989
Ca has 7 to 9 H/S at 2.13–3.15 Å (uncounted ones from 2.57); Mg has 6 H/S at 1.81–2.84 Å (uncounted ones from 2.25).
Volume 12.14 Å³/atom. Energy +4.5 meV/atom.
By those neighbours, the Ca polyhedra share corners, edges and faces with one another and form a three-dimensional network; the Mg polyhedra share corners and edges with one another and form isolated groups and chains. All the bonds between cations and anions together form a three-dimensional network.

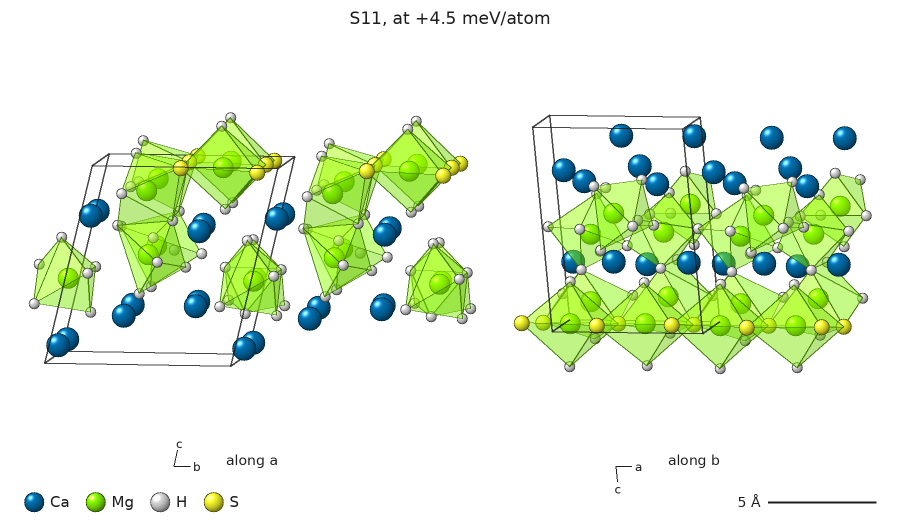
S11, at +4.5 meV/atom, seen along a (left) and along b (right), with its conventional cell outlined. Polyhedra are drawn round Mg, and the bonds of Ca are left out.

S12, with 50 atoms in the cell that was calculated:
P1; a 7.299, b 9.057, c 9.887, α 74.3, β 79.1, γ 78.8
Ca 0.063 0.362 0.227
Ca 0.390 0.660 0.667
Ca 0.737 0.732 0.277
Ca 0.028 0.041 0.706
Ca 0.430 0.061 0.091
Ca 0.574 0.357 0.228
Ca 0.882 0.674 0.647
Ca 0.204 0.731 0.259
Ca 0.536 0.055 0.698
Ca 0.176 0.324 0.861
Mg 0.943 0.003 0.385
Mg 0.927 0.075 0.056
Mg 0.727 0.417 0.546
Mg 0.557 0.709 0.962
Mg 0.670 0.333 0.884
Mg 0.355 0.056 0.409
Mg 0.245 0.428 0.528
Mg 0.047 0.705 0.959
H 0.655 0.654 0.509
H 0.947 0.778 0.419
H 0.849 0.192 0.272
H 0.593 0.767 0.756
H 0.148 0.520 0.690
H 0.752 0.455 0.342
H 0.506 0.184 0.458
H 0.231 0.222 0.667
H 0.694 0.484 0.721
H 0.086 0.145 0.455
H 0.768 0.209 0.647
H 0.013 0.636 0.172
H 0.122 0.190 0.079
H 0.212 0.960 0.301
H 0.465 0.415 0.609
H 0.285 0.653 0.470
H 0.349 0.214 0.238
H 0.085 0.768 0.752
H 0.836 0.952 0.584
H 0.280 0.453 0.327
H 0.976 0.476 0.513
H 0.338 0.935 0.597
H 0.929 0.207 0.865
H 0.556 0.952 0.296
H 0.483 0.209 0.865
H 0.510 0.675 0.174
H 0.667 0.199 0.072
H 0.933 0.919 0.213
S 0.251 0.917 0.947
S 0.845 0.496 0.988
S 0.757 0.911 0.952
S 0.352 0.501 0.978
Ca has 7 to 9 H/S at 2.09–3.31 Å (uncounted ones from 2.74); Mg has 6 H/S at 1.80–2.71 Å (uncounted ones from 2.56).
Volume 12.22 Å³/atom. Energy +4.9 meV/atom.
By those neighbours, the Ca polyhedra share corners, edges and faces with one another and form a three-dimensional network; the Mg polyhedra share corners and edges with one another and form sheets. All the bonds between cations and anions together form a three-dimensional network.

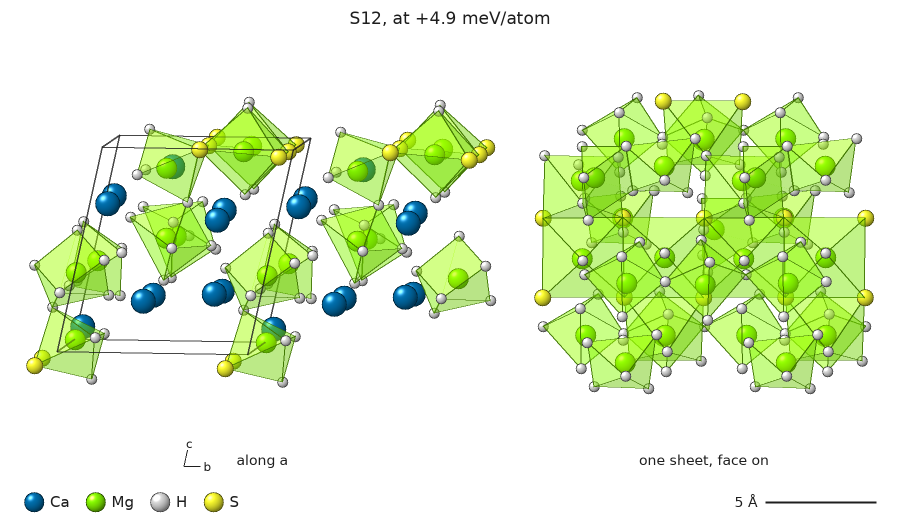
S12, at +4.9 meV/atom, seen along a (left) and as one sheet, face on (right), with its conventional cell outlined. Polyhedra are drawn round Mg, and the bonds of Ca are left out.

S13, with 50 atoms in the cell that was calculated:
P1; a 7.314, b 9.099, c 9.764, α 74.5, β 78.8, γ 78.5
Ca 0.957 0.049 0.070
Ca 0.096 0.336 0.206
Ca 0.413 0.639 0.645
Ca 0.744 0.695 0.253
Ca 0.051 0.013 0.702
Ca 0.444 0.046 0.068
Ca 0.583 0.342 0.221
Ca 0.920 0.630 0.652
Ca 0.237 0.716 0.251
Ca 0.560 0.014 0.679
Mg 0.920 0.997 0.399
Mg 0.757 0.393 0.525
Mg 0.577 0.674 0.950
Mg 0.686 0.307 0.870
Mg 0.388 0.025 0.402
Mg 0.272 0.364 0.521
Mg 0.077 0.672 0.953
Mg 0.205 0.304 0.843
H 0.719 0.637 0.490
H 0.040 0.612 0.161
H 0.869 0.176 0.249
H 0.617 0.735 0.742
H 0.347 0.913 0.595
H 0.802 0.428 0.321
H 0.492 0.462 0.502
H 0.254 0.186 0.691
H 0.687 0.455 0.701
H 0.108 0.115 0.447
H 0.780 0.176 0.600
H 0.533 0.614 0.163
H 0.175 0.194 0.029
H 0.925 0.853 0.274
H 0.207 0.468 0.687
H 0.184 0.689 0.487
H 0.382 0.179 0.232
H 0.116 0.730 0.751
H 0.892 0.897 0.595
H 0.279 0.444 0.315
H 0.004 0.420 0.536
H 0.453 0.205 0.458
H 0.941 0.189 0.840
H 0.169 0.985 0.241
H 0.499 0.191 0.836
H 0.474 0.862 0.283
H 0.669 0.182 0.061
H 0.651 0.982 0.438
S 0.276 0.876 0.946
S 0.874 0.467 0.964
S 0.774 0.874 0.953
S 0.375 0.469 0.965
Ca has 7 to 10 H/S at 2.18–3.20 Å (uncounted ones from 2.66); Mg has 5 or 6 H/S at 1.82–2.80 Å (uncounted ones from 2.19).
Volume 12.13 Å³/atom. Energy +5.0 meV/atom.
By those neighbours, the Ca polyhedra share corners, edges and faces with one another and form a three-dimensional network; the Mg polyhedra share corners and edges with one another and form chains. All the bonds between cations and anions together form a three-dimensional network.

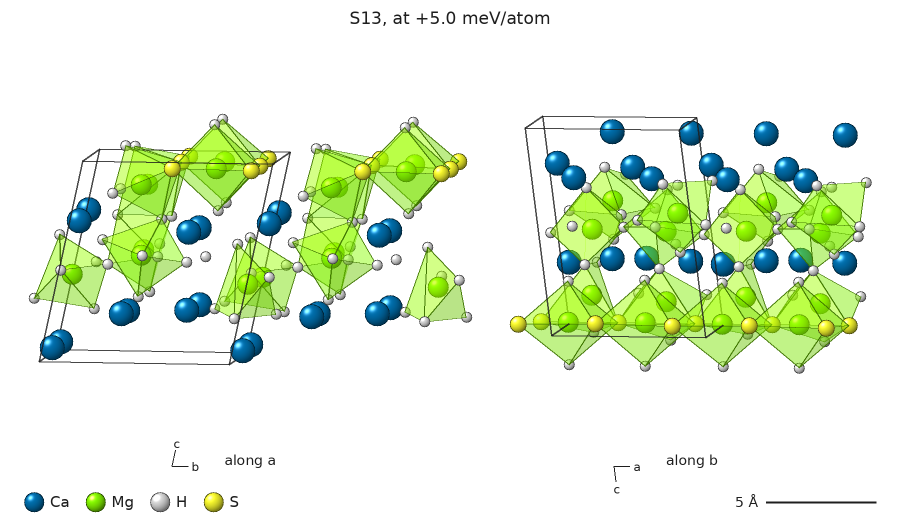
S13, at +5.0 meV/atom, seen along a (left) and along b (right), with its conventional cell outlined. Polyhedra are drawn round Mg, and the bonds of Ca are left out.

S14, with 50 atoms in the cell that was calculated:
P1; a 7.319, b 9.081, c 9.772, α 74.2, β 79.7, γ 77.9
Ca 0.955 0.057 0.063
Ca 0.094 0.343 0.203
Ca 0.413 0.641 0.653
Ca 0.754 0.706 0.258
Ca 0.047 0.015 0.699
Ca 0.455 0.049 0.065
Ca 0.592 0.334 0.219
Ca 0.911 0.639 0.634
Ca 0.255 0.701 0.259
Ca 0.553 0.020 0.693
Mg 0.919 0.974 0.384
Mg 0.746 0.392 0.523
Mg 0.581 0.674 0.951
Mg 0.687 0.311 0.860
Mg 0.327 0.970 0.395
Mg 0.287 0.349 0.519
Mg 0.077 0.677 0.948
Mg 0.191 0.311 0.844
H 0.682 0.644 0.494
H 0.971 0.737 0.388
H 0.882 0.181 0.247
H 0.618 0.734 0.746
H 0.376 0.920 0.587
H 0.799 0.431 0.321
H 0.478 0.469 0.505
H 0.258 0.183 0.681
H 0.687 0.461 0.696
H 0.090 0.089 0.453
H 0.775 0.183 0.633
H 0.044 0.621 0.157
H 0.178 0.194 0.032
H 0.145 0.959 0.245
H 0.199 0.473 0.679
H 0.241 0.764 0.471
H 0.370 0.158 0.249
H 0.108 0.741 0.742
H 0.837 0.913 0.578
H 0.289 0.429 0.317
H 0.006 0.417 0.526
H 0.517 0.195 0.461
H 0.956 0.197 0.837
H 0.468 0.853 0.260
H 0.484 0.199 0.835
H 0.548 0.607 0.164
H 0.670 0.192 0.049
H 0.758 0.955 0.256
S 0.278 0.880 0.945
S 0.879 0.470 0.960
S 0.777 0.882 0.944
S 0.374 0.472 0.964
Ca has 7 to 9 H/S at 2.19–3.14 Å (uncounted ones from 2.73); Mg has 6 or 7 H/S at 1.80–2.76 Å (uncounted ones from 2.70).
Volume 12.12 Å³/atom. Energy +5.2 meV/atom.
By those neighbours, the Ca polyhedra share corners, edges and faces with one another and form a three-dimensional network; the Mg polyhedra share corners and edges with one another and form isolated groups and chains. All the bonds between cations and anions together form a three-dimensional network.

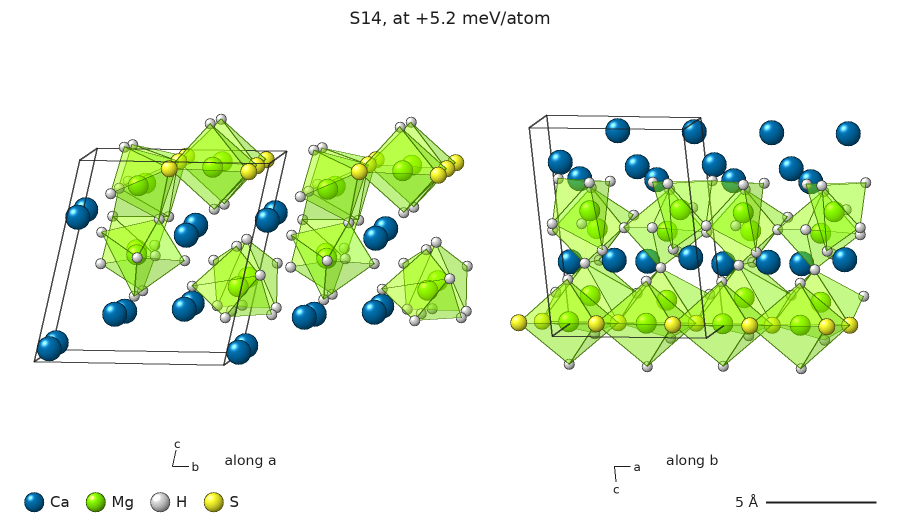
S14, at +5.2 meV/atom, seen along a (left) and along b (right), with its conventional cell outlined. Polyhedra are drawn round Mg, and the bonds of Ca are left out.

S15, with 50 atoms in the cell that was calculated:
P1; a 7.302, b 9.073, c 9.878, α 74.3, β 79.6, γ 78.0
Ca 0.076 0.355 0.225
Ca 0.394 0.657 0.658
Ca 0.747 0.732 0.250
Ca 0.044 0.041 0.690
Ca 0.680 0.319 0.849
Ca 0.439 0.060 0.081
Ca 0.586 0.361 0.209
Ca 0.903 0.673 0.638
Ca 0.205 0.728 0.269
Ca 0.534 0.046 0.697
Mg 0.812 0.004 0.377
Mg 0.954 0.073 0.047
Mg 0.726 0.433 0.520
Mg 0.560 0.706 0.951
Mg 0.360 0.052 0.400
Mg 0.238 0.411 0.536
Mg 0.061 0.701 0.952
Mg 0.168 0.329 0.874
H 0.606 0.656 0.463
H 0.903 0.780 0.410
H 0.863 0.191 0.256
H 0.600 0.768 0.745
H 0.346 0.929 0.587
H 0.769 0.449 0.323
H 0.472 0.414 0.593
H 0.255 0.203 0.646
H 0.693 0.518 0.683
H 0.298 0.448 0.331
H 0.770 0.223 0.651
H 0.029 0.632 0.166
H 0.142 0.198 0.063
H 0.278 0.944 0.284
H 0.150 0.481 0.711
H 0.212 0.650 0.500
H 0.369 0.211 0.230
H 0.095 0.762 0.746
H 0.837 0.954 0.579
H 0.107 0.163 0.444
H 0.977 0.478 0.502
H 0.560 0.147 0.447
H 0.982 0.204 0.855
H 0.607 0.962 0.292
H 0.428 0.205 0.855
H 0.514 0.667 0.164
H 0.688 0.189 0.067
H 0.950 0.916 0.203
S 0.259 0.905 0.942
S 0.855 0.498 0.977
S 0.764 0.917 0.938
S 0.359 0.494 0.967
Ca has 7 to 9 H/S at 2.09–3.29 Å (uncounted ones from 2.48); Mg has 6 H/S at 1.80–2.70 Å (uncounted ones from 2.50).
Volume 12.22 Å³/atom. Energy +5.5 meV/atom.
By those neighbours, the Ca polyhedra share corners, edges and faces with one another and form a three-dimensional network; the Mg polyhedra share corners and edges with one another and form sheets. All the bonds between cations and anions together form a three-dimensional network.

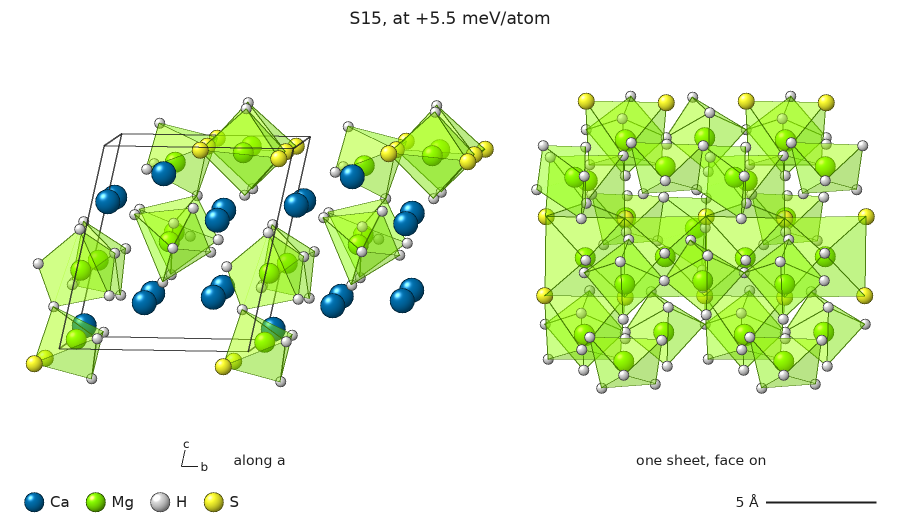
S15, at +5.5 meV/atom, seen along a (left) and as one sheet, face on (right), with its conventional cell outlined. Polyhedra are drawn round Mg, and the bonds of Ca are left out.

S16, with 50 atoms in the cell that was calculated:
P1; a 7.327, b 9.073, c 9.729, α 76.1, β 80.1, γ 78.3
Ca 0.951 0.051 0.084
Ca 0.093 0.347 0.231
Ca 0.407 0.631 0.671
Ca 0.740 0.733 0.278
Ca 0.051 0.005 0.717
Ca 0.466 0.054 0.089
Ca 0.609 0.347 0.223
Ca 0.908 0.629 0.670
Ca 0.250 0.698 0.270
Ca 0.561 0.003 0.710
Mg 0.841 0.028 0.415
Mg 0.743 0.378 0.532
Mg 0.579 0.675 0.971
Mg 0.703 0.298 0.856
Mg 0.362 0.020 0.437
Mg 0.256 0.389 0.539
Mg 0.075 0.674 0.972
Mg 0.192 0.308 0.888
H 0.703 0.643 0.509
H 0.984 0.871 0.306
H 0.682 0.200 0.041
H 0.609 0.731 0.765
H 0.322 0.890 0.621
H 0.799 0.452 0.327
H 0.484 0.451 0.538
H 0.310 0.166 0.595
H 0.687 0.464 0.710
H 0.085 0.092 0.453
H 0.675 0.213 0.459
H 0.031 0.624 0.183
H 0.178 0.186 0.076
H 0.889 0.187 0.246
H 0.196 0.448 0.718
H 0.185 0.636 0.509
H 0.382 0.181 0.272
H 0.110 0.724 0.770
H 0.864 0.910 0.612
H 0.298 0.435 0.335
H 0.992 0.406 0.544
H 0.604 0.956 0.488
H 0.010 0.188 0.853
H 0.409 0.873 0.306
H 0.450 0.189 0.854
H 0.548 0.624 0.182
H 0.769 0.184 0.699
H 0.694 0.998 0.235
S 0.278 0.875 0.975
S 0.876 0.471 0.978
S 0.778 0.879 0.959
S 0.373 0.470 0.989
Ca has 7 to 9 H/S at 2.16–3.16 Å (uncounted ones from 2.77); Mg has 5 to 7 H/S at 1.80–2.88 Å (uncounted ones from 2.27).
Volume 12.19 Å³/atom. Energy +5.5 meV/atom.
By those neighbours, the Ca polyhedra share corners, edges and faces with one another and form a three-dimensional network; the Mg polyhedra share corners and edges with one another and form chains. All the bonds between cations and anions together form a three-dimensional network.

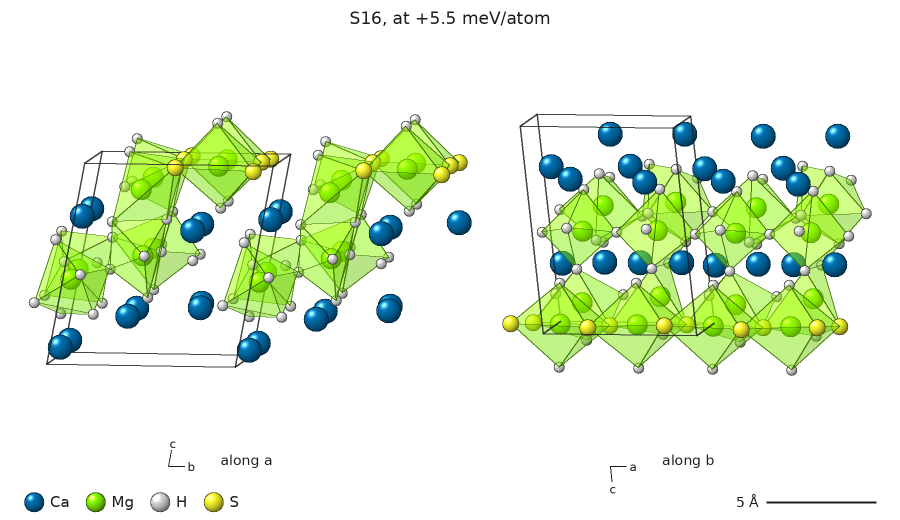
S16, at +5.5 meV/atom, seen along a (left) and along b (right), with its conventional cell outlined. Polyhedra are drawn round Mg, and the bonds of Ca are left out.

S17, with 50 atoms in the cell that was calculated:
P1; a 7.249, b 9.153, c 9.788, α 72.9, β 78.9, γ 78.1
Ca 0.935 0.070 0.086
Ca 0.077 0.350 0.228
Ca 0.378 0.673 0.667
Ca 0.715 0.700 0.284
Ca 0.032 0.034 0.725
Ca 0.417 0.070 0.083
Ca 0.576 0.357 0.225
Ca 0.874 0.676 0.664
Ca 0.209 0.732 0.285
Ca 0.536 0.053 0.705
Mg 0.913 0.010 0.416
Mg 0.776 0.359 0.537
Mg 0.549 0.699 0.970
Mg 0.668 0.327 0.863
Mg 0.453 0.982 0.416
Mg 0.275 0.405 0.531
Mg 0.049 0.694 0.974
Mg 0.164 0.335 0.866
H 0.397 0.598 0.459
H 0.627 0.769 0.501
H 0.854 0.195 0.253
H 0.580 0.765 0.763
H 0.319 0.944 0.599
H 0.776 0.443 0.334
H 0.535 0.308 0.536
H 0.233 0.211 0.660
H 0.182 0.493 0.694
H 0.665 0.487 0.684
H 0.760 0.201 0.710
H 0.878 0.880 0.290
H 0.149 0.219 0.055
H 0.508 0.630 0.179
H 0.971 0.508 0.502
H 0.091 0.797 0.494
H 0.375 0.173 0.273
H 0.084 0.759 0.768
H 0.837 0.944 0.624
H 0.278 0.431 0.334
H 0.988 0.191 0.474
H 0.628 0.077 0.452
H 0.962 0.219 0.859
H 0.462 0.878 0.278
H 0.439 0.222 0.849
H 0.018 0.627 0.185
H 0.649 0.207 0.058
H 0.143 0.005 0.260
S 0.250 0.899 0.965
S 0.848 0.494 0.971
S 0.749 0.898 0.973
S 0.353 0.491 0.975
Ca has 7 to 10 H/S at 2.15–3.14 Å (uncounted ones from 2.75); Mg has 5 to 7 H/S at 1.81–2.74 Å (uncounted ones from 2.25).
Volume 12.03 Å³/atom. Energy +5.5 meV/atom.
By those neighbours, the Ca polyhedra share corners, edges and faces with one another and form a three-dimensional network; the Mg polyhedra share corners and edges with one another and form chains. All the bonds between cations and anions together form a three-dimensional network.

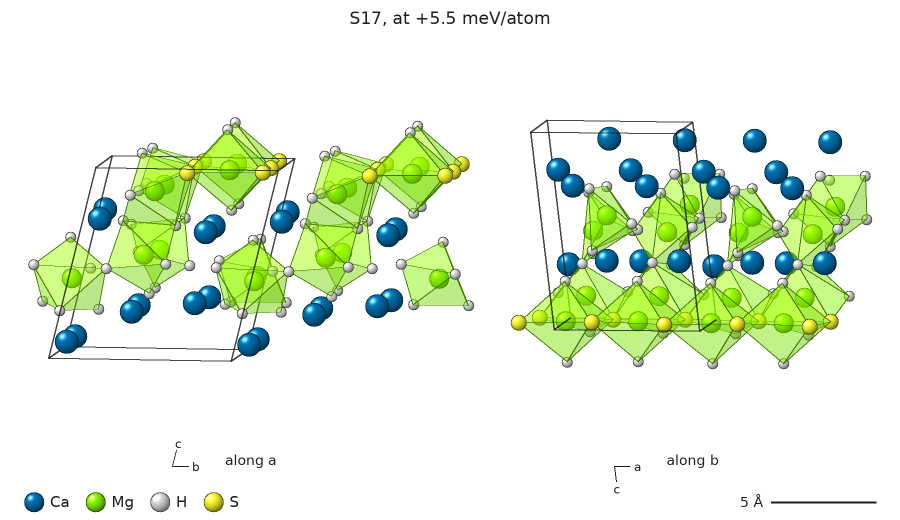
S17, at +5.5 meV/atom, seen along a (left) and along b (right), with its conventional cell outlined. Polyhedra are drawn round Mg, and the bonds of Ca are left out.

S18, with 50 atoms in the cell that was calculated:
P1; a 7.238, b 9.109, c 9.775, α 73.8, β 79.4, γ 78.3
Ca 0.891 0.079 0.080
Ca 0.044 0.371 0.220
Ca 0.345 0.675 0.649
Ca 0.699 0.731 0.279
Ca 0.003 0.053 0.718
Ca 0.394 0.088 0.075
Ca 0.544 0.370 0.214
Ca 0.845 0.684 0.663
Ca 0.193 0.730 0.278
Ca 0.509 0.045 0.708
Mg 0.893 0.973 0.410
Mg 0.735 0.402 0.527
Mg 0.519 0.707 0.962
Mg 0.636 0.340 0.854
Mg 0.399 0.005 0.399
Mg 0.250 0.355 0.525
Mg 0.023 0.706 0.964
Mg 0.134 0.339 0.854
H 0.860 0.585 0.465
H 0.065 0.780 0.492
H 0.831 0.175 0.279
H 0.547 0.773 0.754
H 0.287 0.956 0.593
H 0.740 0.446 0.324
H 0.411 0.767 0.406
H 0.226 0.203 0.696
H 0.652 0.506 0.691
H 0.179 0.991 0.290
H 0.713 0.224 0.678
H 0.992 0.636 0.173
H 0.113 0.226 0.050
H 0.582 0.988 0.239
H 0.121 0.491 0.672
H 0.453 0.463 0.537
H 0.326 0.213 0.251
H 0.059 0.768 0.758
H 0.825 0.982 0.600
H 0.251 0.465 0.331
H 0.017 0.276 0.491
H 0.472 0.190 0.466
H 0.918 0.229 0.851
H 0.660 0.863 0.480
H 0.421 0.228 0.849
H 0.489 0.648 0.172
H 0.620 0.228 0.047
H 0.915 0.876 0.258
S 0.221 0.910 0.964
S 0.820 0.503 0.969
S 0.723 0.912 0.951
S 0.321 0.503 0.962
Ca has 7 to 9 H/S at 2.17–3.15 Å (uncounted ones from 2.63); Mg has 6 or 7 H/S at 1.86–2.74 Å.
Volume 12.01 Å³/atom. Energy +5.6 meV/atom.
By those neighbours, the Ca polyhedra share corners, edges and faces with one another and form a three-dimensional network; the Mg polyhedra share corners and edges with one another and form chains. All the bonds between cations and anions together form a three-dimensional network.

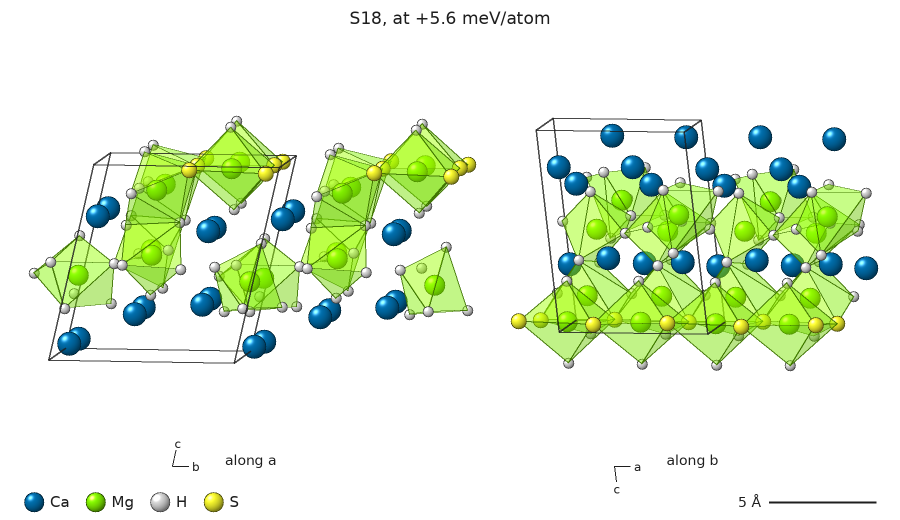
S18, at +5.6 meV/atom, seen along a (left) and along b (right), with its conventional cell outlined. Polyhedra are drawn round Mg, and the bonds of Ca are left out.

S19, with 50 atoms in the cell that was calculated:
P1; a 7.300, b 9.066, c 9.880, α 74.6, β 79.7, γ 78.3
Ca 0.072 0.354 0.223
Ca 0.390 0.658 0.657
Ca 0.746 0.725 0.259
Ca 0.037 0.042 0.688
Ca 0.446 0.061 0.080
Ca 0.580 0.366 0.210
Ca 0.890 0.675 0.630
Ca 0.202 0.739 0.256
Ca 0.541 0.048 0.695
Ca 0.182 0.319 0.854
Mg 0.810 0.006 0.375
Mg 0.940 0.074 0.043
Mg 0.727 0.418 0.532
Mg 0.561 0.707 0.951
Mg 0.679 0.333 0.871
Mg 0.358 0.054 0.399
Mg 0.235 0.428 0.522
Mg 0.056 0.702 0.949
H 0.643 0.653 0.490
H 0.915 0.784 0.404
H 0.851 0.194 0.258
H 0.598 0.763 0.745
H 0.344 0.933 0.587
H 0.761 0.452 0.329
H 0.465 0.421 0.585
H 0.243 0.219 0.658
H 0.695 0.485 0.707
H 0.289 0.453 0.322
H 0.770 0.210 0.637
H 0.026 0.634 0.162
H 0.133 0.187 0.072
H 0.277 0.949 0.281
H 0.147 0.512 0.688
H 0.234 0.660 0.480
H 0.369 0.213 0.228
H 0.088 0.767 0.742
H 0.830 0.951 0.576
H 0.110 0.168 0.444
H 0.972 0.480 0.501
H 0.552 0.151 0.447
H 0.937 0.205 0.853
H 0.606 0.959 0.294
H 0.491 0.208 0.853
H 0.510 0.671 0.166
H 0.678 0.200 0.058
H 0.943 0.920 0.200
S 0.258 0.918 0.935
S 0.851 0.495 0.980
S 0.764 0.907 0.943
S 0.360 0.500 0.966
Ca has 7 to 9 H/S at 2.07–3.39 Å (uncounted ones from 2.47); Mg has 6 H/S at 1.79–2.67 Å (uncounted ones from 2.56).
Volume 12.24 Å³/atom. Energy +5.6 meV/atom.
By those neighbours, the Ca polyhedra share corners, edges and faces with one another and form a three-dimensional network; the Mg polyhedra share corners and edges with one another and form sheets. All the bonds between cations and anions together form a three-dimensional network.

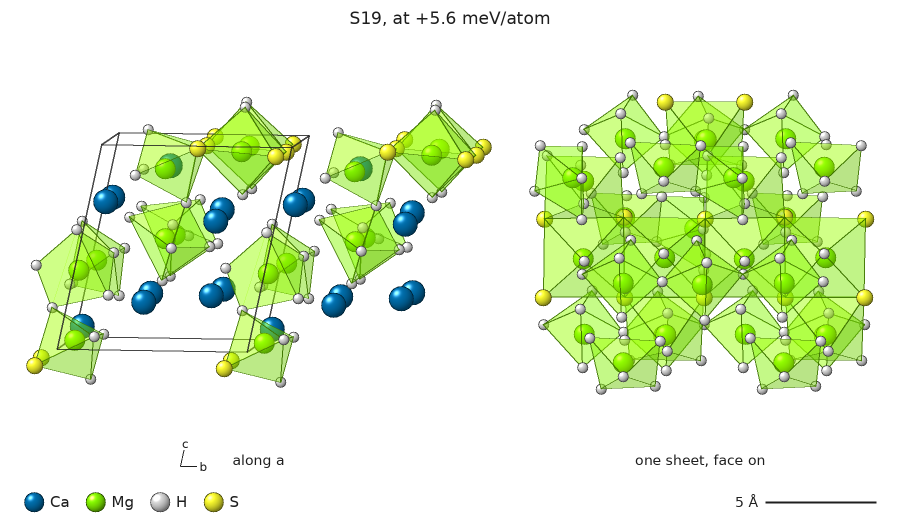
S19, at +5.6 meV/atom, seen along a (left) and as one sheet, face on (right), with its conventional cell outlined. Polyhedra are drawn round Mg, and the bonds of Ca are left out.

S20, with 50 atoms in the cell that was calculated:
P1; a 7.299, b 9.062, c 9.893, α 74.5, β 79.1, γ 78.4
Ca 0.509 0.061 0.084
Ca 0.669 0.352 0.221
Ca 0.479 0.658 0.664
Ca 0.827 0.741 0.260
Ca 0.618 0.051 0.693
Ca 0.156 0.366 0.221
Ca 0.983 0.676 0.637
Ca 0.290 0.727 0.265
Ca 0.124 0.040 0.700
Ca 0.758 0.319 0.856
Mg 0.025 0.008 0.381
Mg 0.327 0.416 0.536
Mg 0.644 0.709 0.955
Mg 0.247 0.333 0.876
Mg 0.444 0.055 0.403
Mg 0.029 0.076 0.050
Mg 0.815 0.433 0.526
Mg 0.137 0.704 0.955
H 0.720 0.662 0.483
H 0.016 0.787 0.410
H 0.436 0.213 0.234
H 0.683 0.771 0.747
H 0.424 0.931 0.590
H 0.377 0.451 0.331
H 0.313 0.651 0.496
H 0.853 0.224 0.655
H 0.234 0.485 0.712
H 0.622 0.164 0.447
H 0.332 0.207 0.645
H 0.105 0.637 0.168
H 0.763 0.188 0.075
H 0.295 0.960 0.297
H 0.780 0.514 0.692
H 0.065 0.481 0.503
H 0.952 0.194 0.257
H 0.176 0.761 0.749
H 0.931 0.956 0.582
H 0.848 0.454 0.329
H 0.558 0.419 0.594
H 0.172 0.148 0.449
H 0.506 0.207 0.856
H 0.635 0.951 0.284
H 0.061 0.206 0.859
H 0.597 0.678 0.168
H 0.219 0.202 0.063
H 0.025 0.920 0.204
S 0.338 0.905 0.946
S 0.438 0.497 0.972
S 0.842 0.922 0.938
S 0.933 0.499 0.983
Ca has 7 to 9 H/S at 2.07–3.36 Å (uncounted ones from 2.71); Mg has 6 H/S at 1.79–2.68 Å (uncounted ones from 2.49).
Volume 12.23 Å³/atom. Energy +5.7 meV/atom.

S152, with 50 atoms in the cell that was calculated:
P1; a 3.713, b 7.400, c 24.987, α 85.5, β 89.5, γ 90.0
Ca 0.129 0.446 0.908
Ca 0.615 0.882 0.149
Ca 0.162 0.591 0.389
Ca 0.147 0.535 0.600
Ca 0.122 0.669 0.034
Ca 0.129 0.958 0.908
Ca 0.615 0.394 0.149
Ca 0.163 0.092 0.387
Ca 0.147 0.034 0.600
Ca 0.622 0.171 0.024
Mg 0.634 0.224 0.825
Mg 0.110 0.615 0.233
Mg 0.652 0.306 0.517
Mg 0.642 0.262 0.682
Mg 0.633 0.724 0.827
Mg 0.110 0.116 0.231
Mg 0.652 0.807 0.517
Mg 0.642 0.762 0.683
H 0.116 0.641 0.138
H 0.107 0.596 0.305
H 0.151 0.301 0.537
H 0.144 0.268 0.662
H 0.628 0.200 0.917
H 0.620 0.482 0.063
H 0.112 0.868 0.211
H 0.651 0.551 0.536
H 0.644 0.518 0.662
H 0.132 0.219 0.846
H 0.612 0.622 0.210
H 0.647 0.285 0.599
H 0.638 0.243 0.754
H 0.124 0.357 0.994
H 0.632 0.466 0.845
H 0.104 0.097 0.303
H 0.151 0.801 0.537
H 0.144 0.768 0.662
H 0.124 0.001 0.994
H 0.112 0.375 0.211
H 0.651 0.051 0.537
H 0.644 0.018 0.662
H 0.132 0.719 0.844
H 0.612 0.121 0.212
H 0.647 0.784 0.599
H 0.638 0.743 0.755
H 0.620 0.839 0.063
H 0.632 0.972 0.845
S 0.660 0.332 0.419
S 0.117 0.147 0.115
S 0.627 0.693 0.941
S 0.660 0.834 0.419
Ca has 5 to 12 H/S at 2.11–2.96 Å (uncounted ones from 2.47); Mg has 5 or 6 H/S at 1.78–2.90 Å (uncounted ones from 2.30).
Volume 13.69 Å³/atom. Energy +13.3 meV/atom.
By those neighbours, the Ca polyhedra share corners, edges and faces with one another and form sheets; the Mg polyhedra share corners with one another and form sheets. All the bonds between cations and anions together form isolated groups and a three-dimensional network.

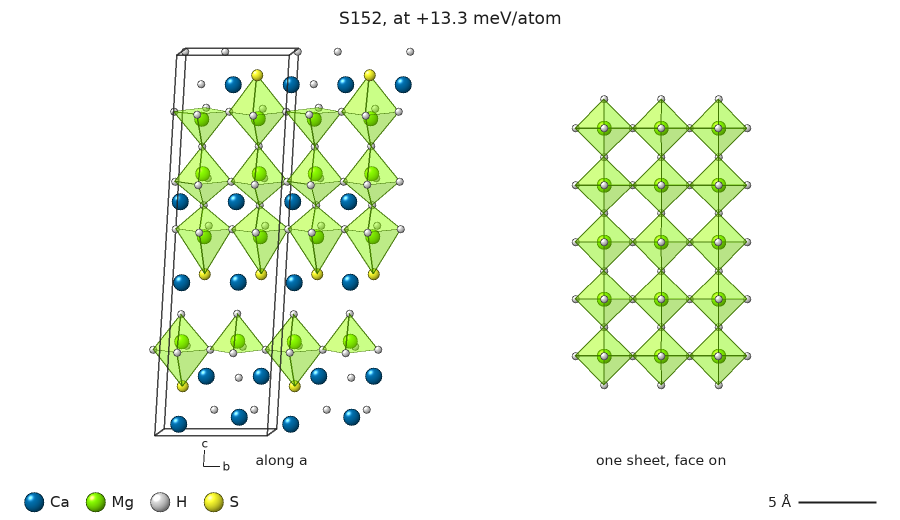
S152, at +13.3 meV/atom, seen along a (left) and as one sheet, face on (right), with its conventional cell outlined. Polyhedra are drawn round Mg, and the bonds of Ca are left out.

The lowest state's formation energy from the elements is -0.712 eV per atom. It lies at +30.3 meV/atom against the lowest mixture of the competing phases that were tried. At 0 K in this potential, Ca5Mg4H14S2 is unstable against decomposition into CaS, MgH2 and Ca19Mg8H54. In this potential, at 100 and 200 K Ca5Mg4H14S2 is unstable, and would split into Ca19Mg8H54, CaS and MgH2; at 300 and 450 K it is unstable, and would split into CaH2, CaS and MgH2; at 600, 750 and 900 K it is unstable, and would split into CaH2, CaS, Mg and H2 gas.
